# Thermoelectric transport: Sr5Ge2Cl2, polymorph S11

The bands are VASP's, in r²SCAN, with a Hubbard U where the polymorph has one.

The nominal charges in Sr5Ge2Cl2 are Sr +2, Ge -4 and Cl -1.

## Thermoelectric transport in Sr5Ge2Cl2 (S11)

The values are those of state S11, which stands for the polymorph. The bands, and any rates of scattering, are those of the calculation of the carriers.

### From the bands alone

The Seebeck coefficient S is the mean entropy that a carrier takes with it, over its charge. It depends on how the time between collisions changes with energy, and not on its size, so with few carriers, all of one kind, the bands nearly settle it. Rigid bands are filled to each doping. Two simple models show how much it hangs on the scattering: one time for all carriers, and a rate in proportion to the density of states, as sound waves give. σ/τ is the conductivity for each second of that one time. A mean S is tr(σS)/tr σ, in which each direction counts by its conductivity, so off-diagonal terms can put it outside the three entries shown. The second model's rate can turn the sign of S, which is that model's doing and no prediction. Where heat excites about as many carriers as the doping gives, electrons and holes cancel in S, which then hangs on the gap and on the ratio of their times.

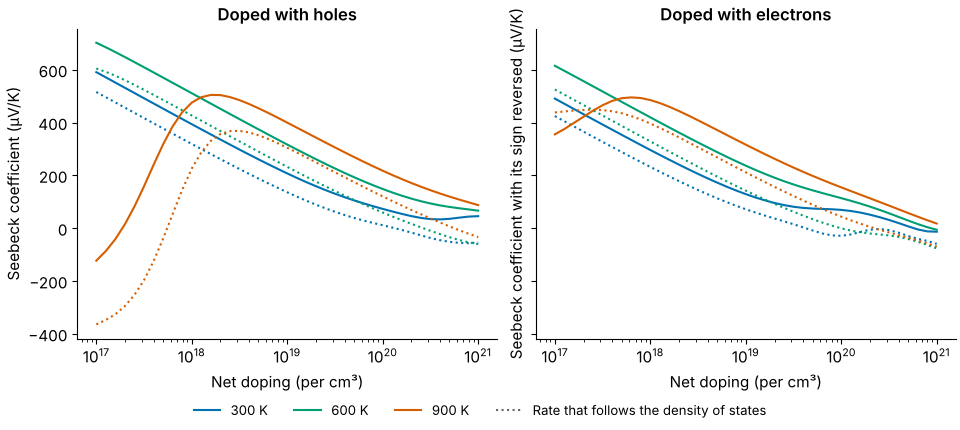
The Seebeck coefficient of Sr5Ge2Cl2 (S11) from its bands alone, for grains side by side. Solid lines give every carrier the same time between collisions, and dotted ones a rate of scattering in proportion to the density of states.

With holes, BoltzTraP2's sums give the following, with S in μV/K:

| T (K) | Net doping per cm³ | Fermi level into the band (eV) | S xx | S yy | S zz | Mean S | Mean S in the second model | σ/τ (S/(m s)) |
| --- | --- | --- | --- | --- | --- | --- | --- | --- |
| 300 | 10¹⁷ | −0.114 | +609 | +597 | +593 | +591 | +516 | 7.53×10¹⁵ |
| 300 | 3×10¹⁷ | −0.085 | +515 | +503 | +498 | +496 | +421 | 2.25×10¹⁶ |
| 300 | 10¹⁸ | −0.054 | +412 | +400 | +396 | +394 | +319 | 7.47×10¹⁶ |
| 300 | 3×10¹⁸ | −0.023 | +320 | +308 | +304 | +302 | +228 | 2.20×10¹⁷ |
| 300 | 10¹⁹ | +0.013 | +226 | +215 | +210 | +207 | +136 | 6.95×10¹⁷ |
| 300 | 3×10¹⁹ | +0.056 | +154 | +142 | +137 | +134 | +65 | 1.84×10¹⁸ |
| 300 | 10²⁰ | +0.120 | +98 | +82 | +75 | +73 | +11 | 4.58×10¹⁸ |
| 300 | 3×10²⁰ | +0.201 | +72 | +32 | +15 | +35 | −35 | 8.06×10¹⁸ |
| 300 | 10²¹ | +0.296 | +69 | +23 | −5 | +45 | −54 | 1.29×10¹⁹ |
| 600 | 10¹⁷ | −0.305 | +749 | +705 | +693 | +702 | +604 | 4.50×10¹⁵ |
| 600 | 3×10¹⁷ | −0.248 | +659 | +621 | +607 | +614 | +528 | 1.34×10¹⁶ |
| 600 | 10¹⁸ | −0.186 | +556 | +519 | +505 | +511 | +427 | 4.46×10¹⁶ |
| 600 | 3×10¹⁸ | −0.128 | +463 | +425 | +411 | +417 | +333 | 1.33×10¹⁷ |
| 600 | 10¹⁹ | −0.064 | +362 | +324 | +310 | +317 | +232 | 4.30×10¹⁷ |
| 600 | 3×10¹⁹ | −0.001 | +277 | +237 | +221 | +230 | +145 | 1.20×10¹⁸ |
| 600 | 10²⁰ | +0.076 | +198 | +151 | +132 | +148 | +59 | 3.23×10¹⁸ |
| 600 | 3×10²⁰ | +0.161 | +147 | +88 | +60 | +95 | −7 | 6.55×10¹⁸ |
| 600 | 10²¹ | +0.267 | +101 | +40 | −1 | +66 | −60 | 1.17×10¹⁹ |
| 900 | 10¹⁷ | −0.470 | +71 | −257 | −244 | −123 | −365 | 1.63×10¹⁶ |
| 900 | 3×10¹⁷ | −0.435 | +331 | −12 | +4 | +140 | −211 | 1.64×10¹⁶ |
| 900 | 10¹⁸ | −0.361 | +571 | +415 | +407 | +475 | +226 | 2.84×10¹⁶ |
| 900 | 3×10¹⁸ | −0.278 | +547 | +479 | +458 | +488 | +369 | 7.58×10¹⁶ |
| 900 | 10¹⁹ | −0.185 | +454 | +399 | +375 | +400 | +304 | 2.46×10¹⁷ |
| 900 | 3×10¹⁹ | −0.097 | +363 | +309 | +285 | +310 | +216 | 7.07×10¹⁷ |
| 900 | 10²⁰ | +0.003 | +270 | +214 | +188 | +218 | +120 | 2.09×10¹⁸ |
| 900 | 3×10²⁰ | +0.103 | +195 | +138 | +106 | +147 | +41 | 4.85×10¹⁸ |
| 900 | 10²¹ | +0.230 | +120 | +71 | +30 | +87 | −34 | 9.95×10¹⁸ |

With four different tenths of the k-points left out of the fit, the mean S at 300 K and 10¹⁹ holes per cm³ is +205.9, +207.9, +210.2 and +206.8.

With electrons, BoltzTraP2's sums give the following, with S in μV/K:

| T (K) | Net doping per cm³ | Fermi level into the band (eV) | S xx | S yy | S zz | Mean S | Mean S in the second model | σ/τ (S/(m s)) |
| --- | --- | --- | --- | --- | --- | --- | --- | --- |
| 300 | 10¹⁷ | −0.082 | −493 | −489 | −491 | −491 | −424 | 1.32×10¹⁶ |
| 300 | 3×10¹⁷ | −0.053 | −399 | −395 | −397 | −397 | −331 | 3.95×10¹⁶ |
| 300 | 10¹⁸ | −0.020 | −298 | −294 | −296 | −296 | −232 | 1.30×10¹⁷ |
| 300 | 3×10¹⁸ | +0.015 | −212 | −207 | −210 | −209 | −148 | 3.80×10¹⁷ |
| 300 | 10¹⁹ | +0.065 | −132 | −124 | −130 | −129 | −72 | 1.16×10¹⁸ |
| 300 | 3×10¹⁹ | +0.133 | −90 | −72 | −80 | −82 | −17 | 2.94×10¹⁸ |
| 300 | 10²⁰ | +0.221 | −81 | −49 | −58 | −69 | +29 | 7.09×10¹⁸ |
| 300 | 3×10²⁰ | +0.315 | −46 | −31 | −32 | −34 | +6 | 1.46×10¹⁹ |
| 300 | 10²¹ | +0.467 | −7 | +25 | +22 | +13 | +59 | 1.54×10¹⁹ |
| 600 | 10¹⁷ | −0.236 | −628 | −602 | −612 | −615 | −525 | 9.83×10¹⁵ |
| 600 | 3×10¹⁷ | −0.179 | −536 | −508 | −518 | −522 | −431 | 2.94×10¹⁶ |
| 600 | 10¹⁸ | −0.115 | −434 | −405 | −416 | −420 | −329 | 9.72×10¹⁶ |
| 600 | 3×10¹⁸ | −0.056 | −343 | −314 | −325 | −329 | −237 | 2.86×10¹⁷ |
| 600 | 10¹⁹ | +0.015 | −253 | −220 | −232 | −237 | −142 | 9.01×10¹⁷ |
| 600 | 3×10¹⁹ | +0.089 | −187 | −148 | −161 | −168 | −65 | 2.37×10¹⁸ |
| 600 | 10²⁰ | +0.186 | −135 | −92 | −103 | −114 | +1 | 5.99×10¹⁸ |
| 600 | 3×10²⁰ | +0.292 | −83 | −51 | −54 | −59 | +27 | 1.20×10¹⁹ |
| 600 | 10²¹ | +0.438 | −21 | +10 | +13 | +6 | +77 | 1.54×10¹⁹ |
| 900 | 10¹⁷ | −0.365 | −226 | −428 | −425 | −355 | −438 | 2.01×10¹⁶ |
| 900 | 3×10¹⁷ | −0.330 | −401 | −488 | −492 | −461 | −448 | 2.77×10¹⁶ |
| 900 | 10¹⁸ | −0.256 | −494 | −474 | −484 | −485 | −396 | 6.62×10¹⁶ |
| 900 | 3×10¹⁸ | −0.172 | −435 | −394 | −405 | −413 | −310 | 1.88×10¹⁷ |
| 900 | 10¹⁹ | −0.076 | −341 | −297 | −308 | −316 | −211 | 6.01×10¹⁷ |
| 900 | 3×10¹⁹ | +0.017 | −258 | −213 | −224 | −233 | −126 | 1.65×10¹⁸ |
| 900 | 10²⁰ | +0.129 | −180 | −136 | −145 | −154 | −43 | 4.44×10¹⁸ |
| 900 | 3×10²⁰ | +0.246 | −115 | −78 | −82 | −89 | +14 | 9.16×10¹⁸ |
| 900 | 10²¹ | +0.396 | −44 | −17 | −12 | −17 | +70 | 1.38×10¹⁹ |

With four different tenths of the k-points left out of the fit, the mean S at 300 K and 10¹⁹ electrons per cm³ is −127.9, −129.1, −129.6 and −128.5.

### Limits

The error bar on a Seebeck coefficient from the bands alone is its largest change when a tenth of the k-points is left out of the fit. That covers the sampling alone, and not the functional or the model. Spin–orbit coupling is left out of S11, though heavy elements make up much of a band edge in the run that relaxed the cell, so that side's mass is uncertain. No power factor is given. The least direct gap is under 0.5 eV in the r²SCAN+rVV10 run that relaxed the cell, so the lightest mass is probably too small. The bands are taken as rigid, and as they are at 0 K. Whether the crystal can be doped so far, or survives these temperatures, isn't decided here.
